# The search for the structures of Dy3V3Pb2F32

The nominal charges in Dy3V3Pb2F32 are Dy +3, V +5, Pb +4 and F -1. A search relaxed 35070 starts, in cells of up to 40 atoms, and found 3990 distinct states, numbered from the lowest. These energies come from a learned interatomic potential, not from DFT, and are for static structures at zero pressure. They are in meV per atom above the lowest state. A structure is given by its space group, its conventional cell in Å and degrees, and one atom of each site, with its Wyckoff position and fractional coordinates. Wave vectors and meshes refer to the primitive cell that was calculated, which isn't always the one printed. An atom's neighbours are those within 1.2 times the distance of its nearest, with each distance scaled by the two atoms' covalent radii, and any within the sum of those radii.

## The course of the search

Of the states, 18 lie within 5 meV/atom of the lowest, 139 within 10, 928 within 25, 2450 within 50 and 3198 within 100. After the first search, 3 more lineages each began from starts of their own, and then all were merged. Before the merger the first search ended at +12.1 meV/atom, and the others at +0.3, 0.0 and +4.4. No start reached the lowest state directly: it came from changing or reordering another. Within 50 meV/atom of it, starts reached 2441 states, 1711 of them only once and 227 twice. By the Chao1 estimate about 6416 more in that range were missed.

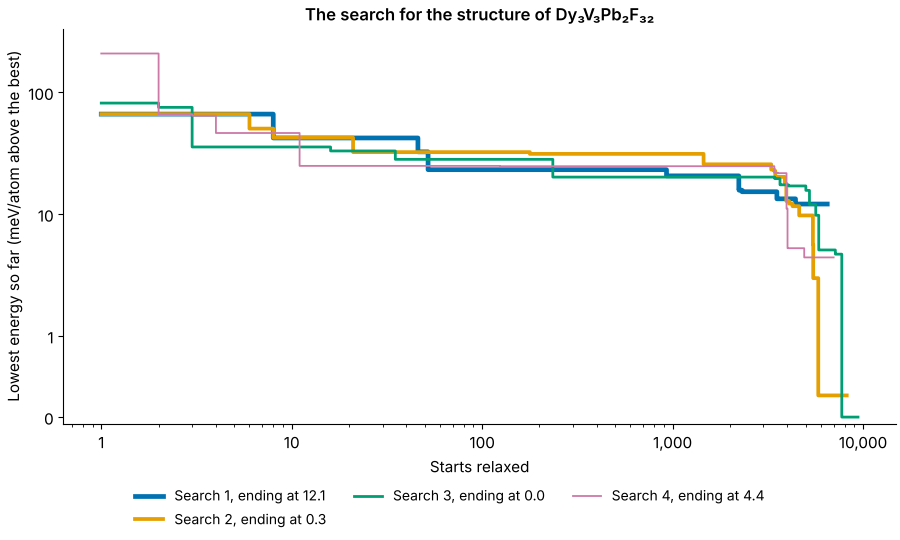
The lowest energy against the number of starts in 4 independent searches, which ended at 12.1, 0.3, 0.0 and 4.4 meV/atom above the lowest state. They were then merged, and 3,960 more starts, not shown, found nothing lower. The energy axis is linear up to 1 meV/atom and logarithmic above.

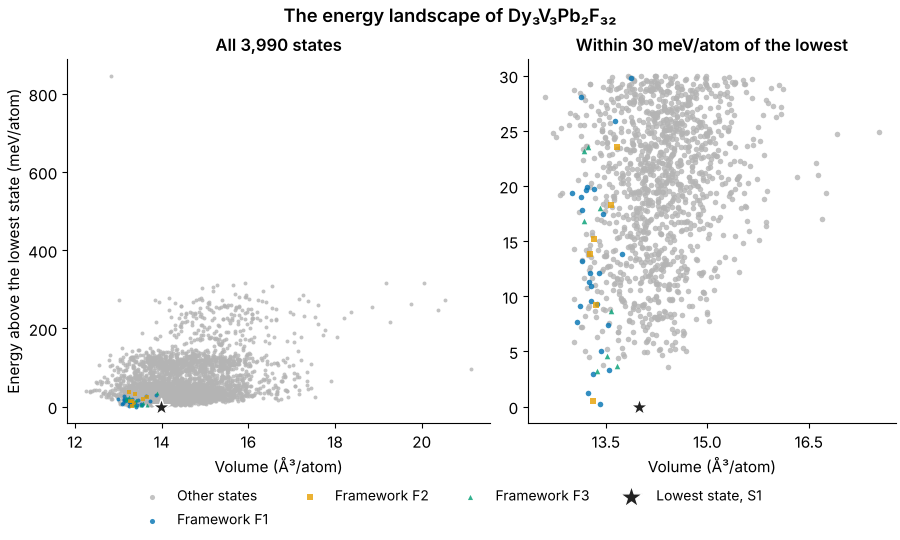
The energy and volume of the 3,990 states that the search relaxed fully, of which 1,276 lie within 30 meV/atom of the lowest. The lowest, S1, has space group P1 and 13.99 Å³/atom. Only the lower starts were followed to the end, so high states are under-counted. A framework's colour marks any state that loosely matches its geometry, in a cell of any size.

## The low-lying structures

S1, with 40 atoms in the cell that was calculated:
P1; a 5.252, b 8.031, c 14.351, α 102.8, β 91.6, γ 107.6
Dy 0.028 0.604 0.982
Dy 0.282 0.138 0.385
Dy 0.185 0.419 0.227
V 0.782 0.104 0.602
V 0.333 0.199 0.956
V 0.536 0.662 0.776
Pb 0.671 0.906 0.174
Pb 0.802 0.642 0.437
F 0.047 0.164 0.522
F 0.011 0.514 0.114
F 0.707 0.645 0.677
F 0.796 0.781 0.051
F 0.328 0.852 0.086
F 0.715 0.848 0.538
F 0.365 0.678 0.895
F 0.063 0.022 0.964
F 0.520 0.647 0.189
F 0.904 0.549 0.301
F 0.256 0.679 0.722
F 0.610 0.410 0.958
F 0.332 0.298 0.085
F 0.034 0.946 0.244
F 0.112 0.338 0.937
F 0.829 0.324 0.653
F 0.538 0.977 0.304
F 0.570 0.106 0.982
F 0.454 0.624 0.364
F 0.329 0.132 0.835
F 0.090 0.628 0.522
F 0.841 0.158 0.155
F 0.556 0.095 0.500
F 0.682 0.892 0.818
F 0.556 0.408 0.467
F 0.509 0.024 0.660
F 0.023 0.284 0.347
F 0.829 0.645 0.853
F 0.403 0.431 0.763
F 0.058 0.872 0.408
F 0.008 0.073 0.678
F 0.438 0.268 0.268
Dy has 7 or 8 F at 2.16–2.36 Å; V has 6 F at 1.69–1.98 Å; Pb has 6 F at 1.96–2.12 Å.
Volume 13.99 Å³/atom. Energy 0.0 meV/atom.
By those neighbours, the Dy polyhedra share corners and edges with one another and form isolated groups; no two V share an anion; no two Pb share an anion. All the bonds between cations and anions together form sheets.

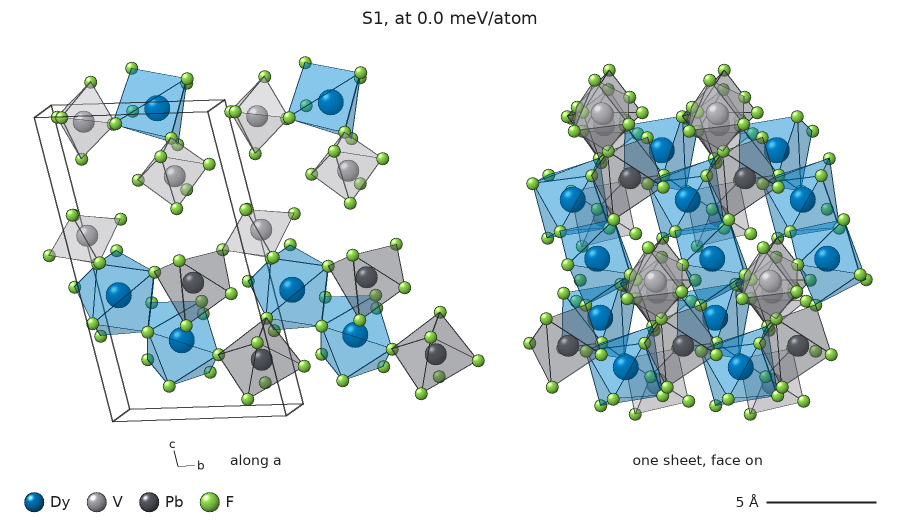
S1, at 0.0 meV/atom, seen along a (left) and as one sheet, face on (right), with its conventional cell outlined. Polyhedra are drawn round Dy, V and Pb.

S2, with 40 atoms in the cell that was calculated:
P1; a 5.374, b 7.122, c 14.292, α 90.3, β 94.2, γ 100.4
Dy 0.142 0.757 0.812
Dy 0.644 0.559 0.012
Dy 0.226 0.410 0.578
V 0.222 0.766 0.203
V 0.639 0.285 0.372
V 0.865 0.845 0.547
Pb 0.048 0.122 0.007
Pb 0.726 0.222 0.779
F 0.231 0.559 0.260
F 0.523 0.285 0.655
F 0.004 0.233 0.687
F 0.881 0.198 0.327
F 0.361 0.684 0.099
F 0.847 0.304 0.064
F 0.855 0.973 0.828
F 0.648 0.977 0.578
F 0.110 0.050 0.541
F 0.286 0.592 0.702
F 0.075 0.867 0.287
F 0.978 0.639 0.942
F 0.748 0.909 0.016
F 0.445 0.258 0.271
F 0.408 0.011 0.765
F 0.795 0.845 0.430
F 0.488 0.070 0.415
F 0.390 0.381 0.441
F 0.181 0.987 0.130
F 0.850 0.324 0.488
F 0.823 0.516 0.770
F 0.752 0.523 0.350
F 0.099 0.685 0.529
F 0.268 0.971 0.941
F 0.521 0.879 0.240
F 0.452 0.654 0.890
F 0.968 0.833 0.671
F 0.634 0.632 0.562
F 0.578 0.300 0.898
F 0.053 0.292 0.889
F 0.909 0.660 0.143
F 0.350 0.322 0.058
Dy has 8 F at 2.11–2.57 Å; V has 6 F at 1.69–1.94 Å; Pb has 6 or 7 F at 2.01–2.25 Å.
Volume 13.41 Å³/atom. Energy +0.3 meV/atom.
By those neighbours, the Dy polyhedra share corners with one another and form chains; no two V share an anion; the Pb polyhedra share corners with one another and form isolated groups. All the bonds between cations and anions together form sheets.

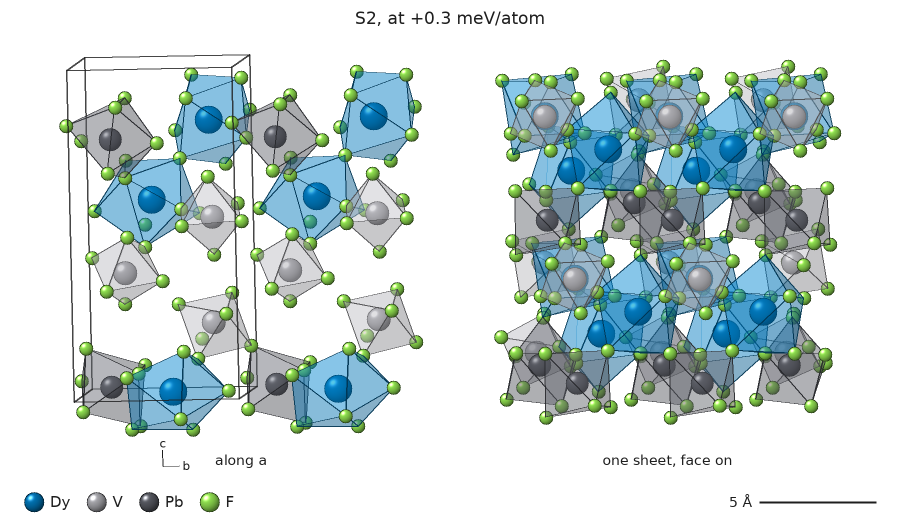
S2, at +0.3 meV/atom, seen along a (left) and as one sheet, face on (right), with its conventional cell outlined. Polyhedra are drawn round Dy, V and Pb.

S3, with 40 atoms in the cell that was calculated:
P1; a 5.124, b 7.466, c 14.747, α 76.0, β 80.4, γ 78.8
Dy 0.760 0.643 0.982
Dy 0.522 0.721 0.391
Dy 0.549 0.208 0.210
V 0.992 0.468 0.594
V 0.413 0.236 0.946
V 0.285 0.861 0.774
Pb 0.140 0.759 0.186
Pb 0.925 0.168 0.414
F 0.283 0.564 0.523
F 0.661 0.418 0.407
F 0.149 0.925 0.671
F 0.342 0.945 0.246
F 0.009 0.744 0.061
F 0.209 0.641 0.326
F 0.427 0.778 0.895
F 0.156 0.110 0.973
F 0.269 0.480 0.184
F 0.728 0.971 0.348
F 0.423 0.639 0.757
F 0.662 0.394 0.933
F 0.753 0.414 0.103
F 0.773 0.686 0.253
F 0.985 0.745 0.843
F 0.934 0.631 0.660
F 0.168 0.445 0.961
F 0.663 0.041 0.946
F 0.061 0.300 0.510
F 0.415 0.284 0.827
F 0.296 0.235 0.349
F 0.910 0.017 0.156
F 0.803 0.640 0.501
F 0.476 0.789 0.091
F 0.883 0.266 0.272
F 0.706 0.377 0.639
F 0.185 0.917 0.445
F 0.102 0.051 0.817
F 0.567 0.960 0.733
F 0.676 0.061 0.520
F 0.197 0.309 0.664
F 0.421 0.196 0.076
Dy has 7 or 8 F at 2.15–2.56 Å; V has 6 F at 1.69–1.96 Å; Pb has 6 or 7 F at 1.96–2.28 Å.
Volume 13.31 Å³/atom. Energy +0.5 meV/atom.
By those neighbours, the Dy polyhedra share corners and edges with one another and form isolated groups; no two V share an anion; no two Pb share an anion. All the bonds between cations and anions together form sheets.

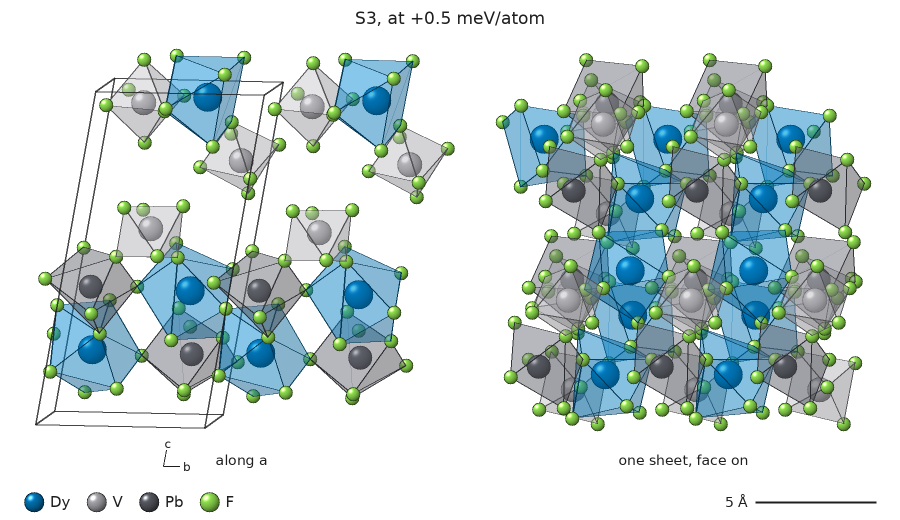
S3, at +0.5 meV/atom, seen along a (left) and as one sheet, face on (right), with its conventional cell outlined. Polyhedra are drawn round Dy, V and Pb.

S4, with 40 atoms in the cell that was calculated:
P1; a 5.324, b 7.040, c 14.415, α 87.4, β 85.7, γ 79.7
Dy 0.125 0.285 0.182
Dy 0.641 0.442 0.968
Dy 0.222 0.598 0.424
V 0.217 0.214 0.791
V 0.636 0.705 0.629
V 0.862 0.163 0.451
Pb 0.005 0.878 0.007
Pb 0.716 0.814 0.227
F 0.238 0.410 0.719
F 0.512 0.740 0.347
F 0.988 0.790 0.321
F 0.883 0.787 0.674
F 0.349 0.332 0.886
F 0.843 0.710 0.925
F 0.837 0.071 0.180
F 0.637 0.036 0.421
F 0.107 0.957 0.460
F 0.266 0.440 0.294
F 0.070 0.104 0.714
F 0.954 0.418 0.054
F 0.730 0.112 0.981
F 0.446 0.720 0.731
F 0.383 0.015 0.230
F 0.788 0.155 0.568
F 0.482 0.928 0.589
F 0.385 0.617 0.560
F 0.159 0.018 0.877
F 0.846 0.678 0.514
F 0.782 0.518 0.225
F 0.748 0.462 0.651
F 0.102 0.319 0.472
F 0.208 0.065 0.056
F 0.520 0.095 0.765
F 0.444 0.378 0.099
F 0.966 0.192 0.330
F 0.630 0.384 0.435
F 0.647 0.802 0.087
F 0.089 0.736 0.135
F 0.900 0.345 0.841
F 0.330 0.691 0.962
Dy has 7 or 8 F at 2.13–2.55 Å; V has 6 F at 1.69–1.93 Å; Pb has 7 F at 2.03–2.30 Å.
Volume 13.24 Å³/atom. Energy +1.3 meV/atom.
By those neighbours, the Dy polyhedra share corners with one another and form chains; no two V share an anion; the Pb polyhedra share edges with one another and form isolated groups. All the bonds between cations and anions together form sheets.

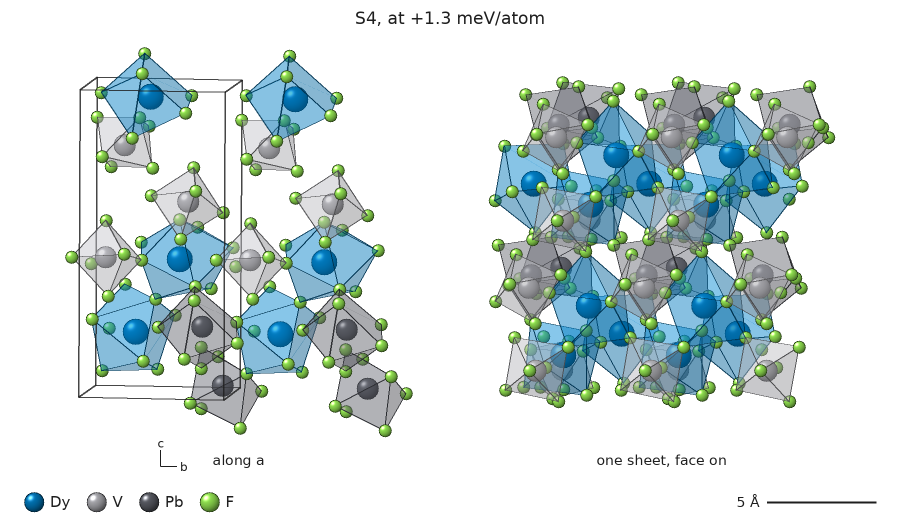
S4, at +1.3 meV/atom, seen along a (left) and as one sheet, face on (right), with its conventional cell outlined. Polyhedra are drawn round Dy, V and Pb.

S5, with 40 atoms in the cell that was calculated:
P1; a 5.550, b 7.194, c 13.787, α 87.2, β 86.0, γ 75.9
Dy 0.175 0.275 0.187
Dy 0.650 0.476 0.970
Dy 0.218 0.591 0.426
V 0.246 0.234 0.797
V 0.640 0.695 0.637
V 0.878 0.147 0.450
Pb 0.015 0.913 0.004
Pb 0.700 0.773 0.220
F 0.243 0.379 0.696
F 0.501 0.713 0.346
F 0.973 0.775 0.312
F 0.873 0.757 0.693
F 0.402 0.383 0.864
F 0.820 0.740 0.943
F 0.748 0.003 0.121
F 0.666 0.022 0.428
F 0.127 0.934 0.455
F 0.307 0.429 0.294
F 0.074 0.094 0.752
F 0.945 0.346 0.061
F 0.764 0.132 0.943
F 0.442 0.711 0.739
F 0.450 0.027 0.257
F 0.844 0.132 0.573
F 0.501 0.924 0.595
F 0.401 0.626 0.559
F 0.234 0.090 0.915
F 0.858 0.667 0.520
F 0.830 0.480 0.242
F 0.748 0.450 0.654
F 0.097 0.308 0.460
F 0.217 0.004 0.103
F 0.529 0.087 0.769
F 0.431 0.352 0.078
F 0.967 0.154 0.318
F 0.635 0.362 0.439
F 0.547 0.679 0.108
F 0.033 0.688 0.118
F 0.953 0.399 0.847
F 0.312 0.720 0.944
Dy has 7 or 8 F at 2.13–2.51 Å; V has 6 F at 1.70–1.93 Å; Pb has 7 F at 2.02–2.24 Å.
Volume 13.31 Å³/atom. Energy +3.0 meV/atom.
By those neighbours, the Dy polyhedra share corners with one another and form chains; no two V share an anion; the Pb polyhedra share edges with one another and form isolated groups. All the bonds between cations and anions together form sheets.

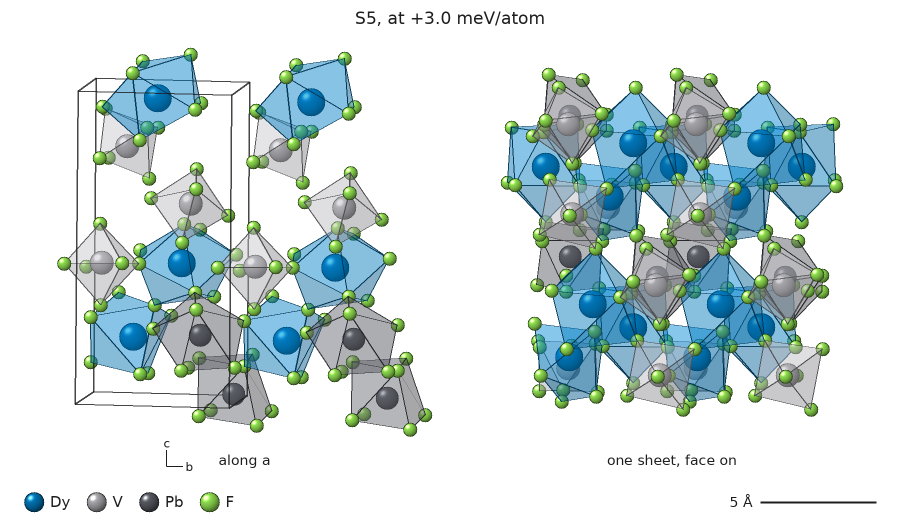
S5, at +3.0 meV/atom, seen along a (left) and as one sheet, face on (right), with its conventional cell outlined. Polyhedra are drawn round Dy, V and Pb.

S6, with 40 atoms in the cell that was calculated:
P1; a 5.484, b 7.453, c 14.181, α 96.7, β 99.4, γ 108.0
Dy 0.964 0.303 0.984
Dy 0.176 0.316 0.388
Dy 0.036 0.731 0.214
V 0.845 0.506 0.597
V 0.620 0.723 0.953
V 0.291 0.100 0.777
Pb 0.516 0.212 0.196
Pb 0.672 0.855 0.439
F 0.526 0.359 0.519
F 0.385 0.503 0.971
F 0.053 0.028 0.673
F 0.111 0.537 0.106
F 0.754 0.180 0.099
F 0.873 0.684 0.502
F 0.848 0.947 0.945
F 0.236 0.191 0.073
F 0.644 0.482 0.162
F 0.349 0.876 0.348
F 0.511 0.017 0.731
F 0.835 0.576 0.940
F 0.789 0.783 0.084
F 0.158 0.096 0.253
F 0.554 0.189 0.897
F 0.838 0.350 0.675
F 0.052 0.486 0.287
F 0.400 0.829 0.980
F 0.758 0.768 0.311
F 0.511 0.680 0.830
F 0.615 0.019 0.545
F 0.384 0.915 0.161
F 0.372 0.624 0.458
F 0.153 0.895 0.823
F 0.969 0.378 0.508
F 0.159 0.649 0.647
F 0.045 0.051 0.453
F 0.079 0.206 0.847
F 0.417 0.330 0.754
F 0.523 0.397 0.322
F 0.695 0.642 0.654
F 0.754 0.151 0.310
Dy has 8 F at 2.16–2.56 Å; V has 6 F at 1.69–2.00 Å; Pb has 6 or 7 F at 1.95–2.21 Å.
Volume 13.38 Å³/atom. Energy +3.3 meV/atom.
By those neighbours, the Dy polyhedra share corners with one another and form chains; no two V share an anion; no two Pb share an anion. All the bonds between cations and anions together form sheets.

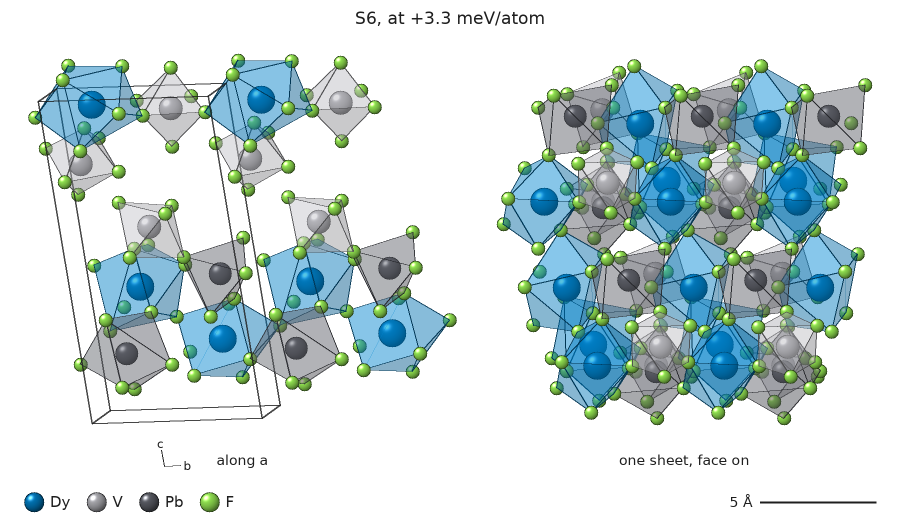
S6, at +3.3 meV/atom, seen along a (left) and as one sheet, face on (right), with its conventional cell outlined. Polyhedra are drawn round Dy, V and Pb.

S7, with 40 atoms in the cell that was calculated:
P1; a 5.492, b 6.964, c 14.341, α 89.5, β 86.8, γ 81.7
Dy 0.133 0.248 0.189
Dy 0.634 0.431 0.989
Dy 0.195 0.594 0.423
V 0.191 0.239 0.797
V 0.632 0.711 0.627
V 0.935 0.170 0.451
Pb 0.040 0.869 0.991
Pb 0.707 0.776 0.223
F 0.193 0.462 0.749
F 0.494 0.727 0.345
F 0.962 0.773 0.323
F 0.808 0.815 0.700
F 0.354 0.301 0.900
F 0.832 0.689 0.932
F 0.846 0.038 0.189
F 0.676 0.106 0.407
F 0.085 0.127 0.336
F 0.275 0.430 0.295
F 0.031 0.149 0.714
F 0.963 0.373 0.061
F 0.742 0.080 0.991
F 0.358 0.782 0.689
F 0.402 0.981 0.218
F 0.090 0.934 0.479
F 0.582 0.906 0.552
F 0.455 0.586 0.537
F 0.159 0.998 0.864
F 0.918 0.627 0.550
F 0.810 0.480 0.232
F 0.676 0.485 0.681
F 0.213 0.279 0.480
F 0.239 0.043 0.054
F 0.472 0.135 0.751
F 0.442 0.344 0.110
F 0.844 0.417 0.413
F 0.810 0.210 0.561
F 0.581 0.697 0.098
F 0.035 0.723 0.118
F 0.899 0.328 0.864
F 0.330 0.665 0.947
Dy has 8 F at 2.12–2.48 Å; V has 6 F at 1.69–1.95 Å; Pb has 6 or 7 F at 2.00–2.27 Å.
Volume 13.55 Å³/atom. Energy +3.3 meV/atom.
By those neighbours, the Dy polyhedra share corners with one another and form chains; no two V share an anion; the Pb polyhedra share corners with one another and form isolated groups. All the bonds between cations and anions together form sheets.

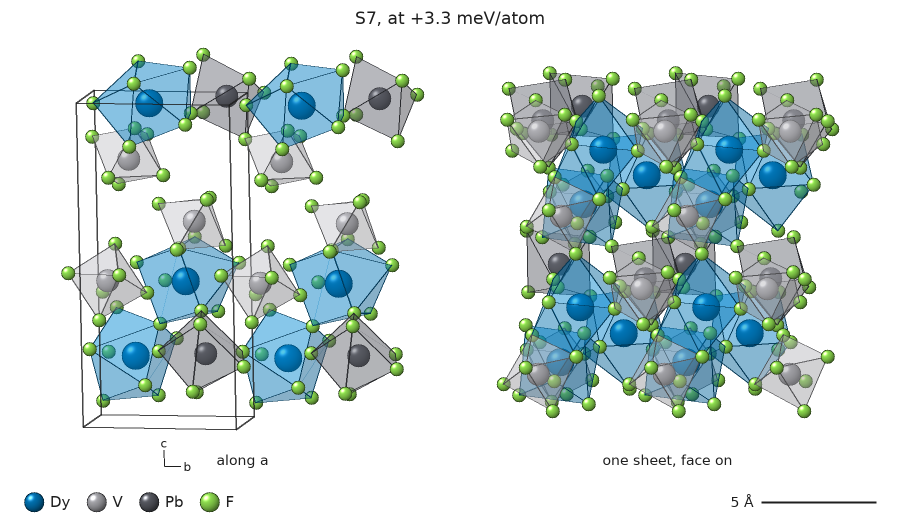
S7, at +3.3 meV/atom, seen along a (left) and as one sheet, face on (right), with its conventional cell outlined. Polyhedra are drawn round Dy, V and Pb.

S8, with 40 atoms in the cell that was calculated:
P1; a 5.358, b 8.145, c 14.328, α 101.5, β 92.1, γ 108.8
Dy 0.237 0.227 0.196
Dy 0.814 0.425 0.024
Dy 0.939 0.602 0.360
V 0.206 0.249 0.810
V 0.505 0.689 0.579
V 0.502 0.223 0.483
Pb 0.814 0.903 0.947
Pb 0.533 0.806 0.195
F 0.281 0.419 0.752
F 0.163 0.437 0.303
F 0.895 0.010 0.231
F 0.718 0.651 0.656
F 0.527 0.337 0.881
F 0.581 0.782 0.828
F 0.691 0.752 0.315
F 0.212 0.105 0.522
F 0.614 0.051 0.446
F 0.635 0.405 0.260
F 0.878 0.163 0.766
F 0.434 0.319 0.074
F 0.702 0.123 0.953
F 0.240 0.643 0.642
F 0.234 0.782 0.290
F 0.670 0.294 0.596
F 0.128 0.054 0.878
F 0.283 0.698 0.479
F 0.094 0.997 0.059
F 0.608 0.913 0.616
F 0.751 0.651 0.134
F 0.391 0.437 0.519
F 0.789 0.381 0.444
F 0.924 0.284 0.122
F 0.311 0.112 0.727
F 0.435 0.030 0.203
F 0.330 0.199 0.371
F 0.756 0.707 0.492
F 0.218 0.603 0.114
F 0.548 0.848 0.049
F 0.108 0.381 0.915
F 0.881 0.665 0.951
Dy has 7 or 8 F at 2.12–2.59 Å; V has 6 F at 1.69–2.00 Å; Pb has 6 or 7 F at 1.96–2.19 Å.
Volume 14.42 Å³/atom. Energy +3.6 meV/atom.
By those neighbours, the Dy polyhedra share corners with one another and form chains; the V polyhedra share corners with one another and form isolated groups; the Pb polyhedra share corners with one another and form isolated groups. All the bonds between cations and anions together form sheets.

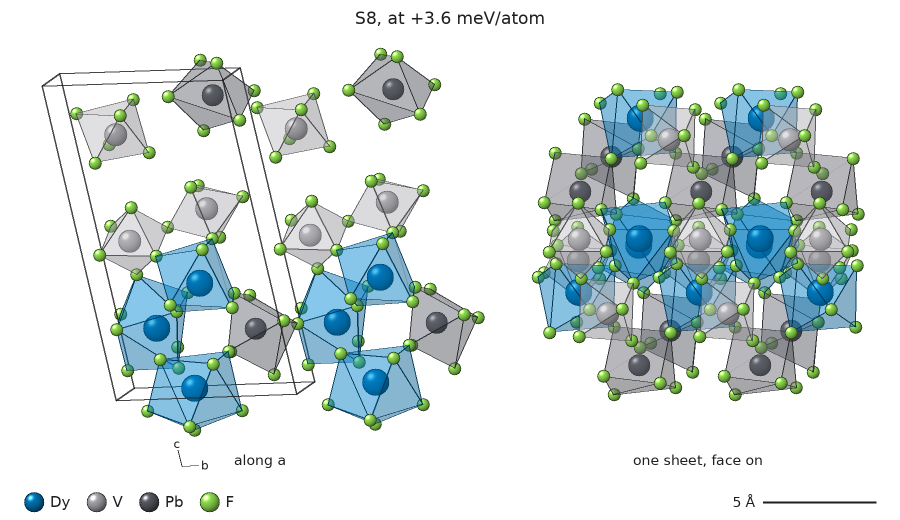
S8, at +3.6 meV/atom, seen along a (left) and as one sheet, face on (right), with its conventional cell outlined. Polyhedra are drawn round Dy, V and Pb.

S9, with 40 atoms in the cell that was calculated:
P1; a 5.489, b 7.548, c 14.474, α 105.0, β 91.4, γ 108.2
Dy 0.028 0.669 0.983
Dy 0.265 0.093 0.388
Dy 0.192 0.472 0.214
V 0.792 0.115 0.602
V 0.351 0.224 0.955
V 0.524 0.679 0.774
Pb 0.655 0.950 0.196
Pb 0.770 0.609 0.434
F 0.030 0.154 0.516
F 0.016 0.550 0.103
F 0.700 0.663 0.678
F 0.883 0.869 0.089
F 0.378 0.885 0.082
F 0.694 0.834 0.533
F 0.342 0.692 0.886
F 0.116 0.996 0.947
F 0.547 0.648 0.165
F 0.881 0.524 0.299
F 0.272 0.711 0.717
F 0.603 0.462 0.974
F 0.306 0.285 0.085
F 0.200 0.242 0.282
F 0.127 0.356 0.942
F 0.868 0.354 0.658
F 0.307 0.844 0.264
F 0.599 0.147 0.981
F 0.477 0.630 0.352
F 0.357 0.159 0.834
F 0.983 0.497 0.496
F 0.818 0.202 0.159
F 0.112 0.832 0.442
F 0.686 0.924 0.824
F 0.571 0.110 0.504
F 0.532 0.042 0.662
F 0.459 0.407 0.467
F 0.789 0.644 0.850
F 0.382 0.429 0.748
F 0.872 0.924 0.307
F 0.004 0.068 0.672
F 0.632 0.170 0.319
Dy has 8 F at 2.15–2.58 Å; V has 6 F at 1.69–1.99 Å; Pb has 6 or 7 F at 1.96–2.19 Å.
Volume 13.66 Å³/atom. Energy +3.7 meV/atom.
By those neighbours, the Dy polyhedra share corners with one another and form chains; no two V share an anion; no two Pb share an anion. All the bonds between cations and anions together form sheets.

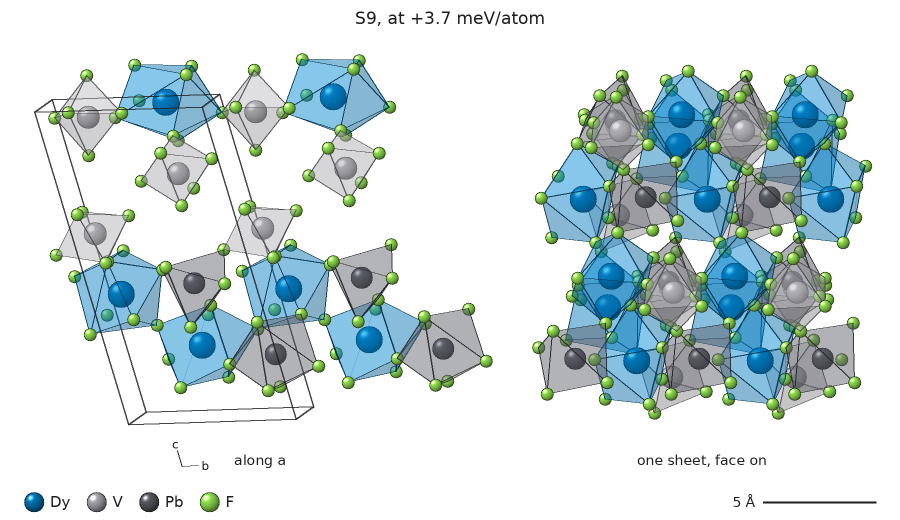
S9, at +3.7 meV/atom, seen along a (left) and as one sheet, face on (right), with its conventional cell outlined. Polyhedra are drawn round Dy, V and Pb.

S10, with 40 atoms in the cell that was calculated:
P1; a 5.444, b 6.874, c 14.560, α 87.3, β 87.0, γ 81.8
Dy 0.128 0.264 0.186
Dy 0.628 0.419 0.978
Dy 0.198 0.581 0.425
V 0.182 0.201 0.799
V 0.639 0.679 0.628
V 0.940 0.155 0.449
Pb 0.999 0.850 0.012
Pb 0.705 0.785 0.230
F 0.195 0.412 0.734
F 0.492 0.729 0.349
F 0.958 0.773 0.329
F 0.817 0.772 0.702
F 0.343 0.304 0.893
F 0.825 0.688 0.929
F 0.840 0.049 0.190
F 0.675 0.091 0.408
F 0.079 0.128 0.334
F 0.267 0.437 0.293
F 0.018 0.098 0.723
F 0.946 0.399 0.061
F 0.726 0.084 0.992
F 0.362 0.745 0.688
F 0.393 0.985 0.218
F 0.101 0.916 0.477
F 0.590 0.887 0.555
F 0.462 0.565 0.536
F 0.136 0.989 0.882
F 0.927 0.603 0.552
F 0.783 0.484 0.232
F 0.680 0.444 0.678
F 0.225 0.260 0.476
F 0.197 0.049 0.058
F 0.466 0.084 0.764
F 0.440 0.359 0.107
F 0.843 0.410 0.413
F 0.826 0.187 0.559
F 0.648 0.760 0.091
F 0.075 0.715 0.142
F 0.889 0.323 0.857
F 0.312 0.662 0.970
Dy has 7 or 8 F at 2.14–2.43 Å; V has 6 F at 1.69–1.94 Å; Pb has 7 F at 2.02–2.33 Å.
Volume 13.45 Å³/atom. Energy +3.8 meV/atom.
By those neighbours, the Dy polyhedra share corners with one another and form chains; no two V share an anion; the Pb polyhedra share edges with one another and form isolated groups. All the bonds between cations and anions together form sheets.

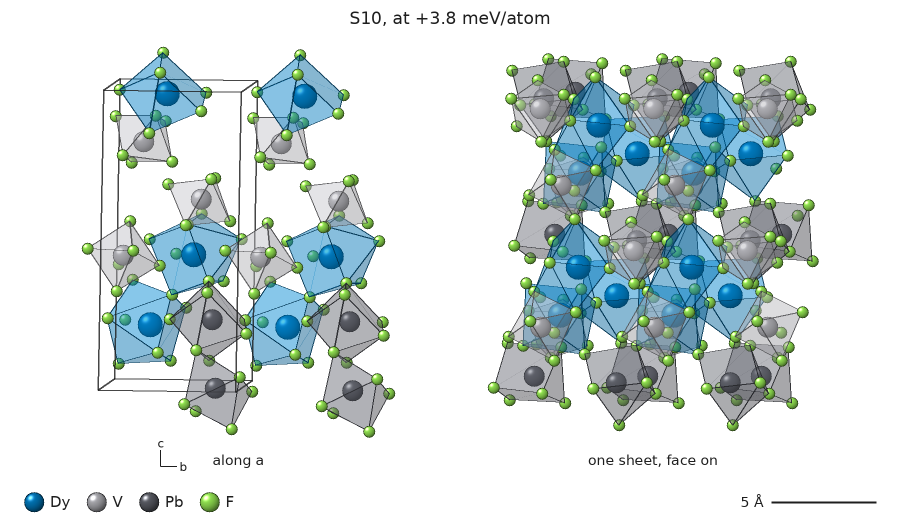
S10, at +3.8 meV/atom, seen along a (left) and as one sheet, face on (right), with its conventional cell outlined. Polyhedra are drawn round Dy, V and Pb.

S11, with 40 atoms in the cell that was calculated:
P1; a 5.240, b 9.407, c 11.696, α 95.2, β 96.2, γ 105.7
Dy 0.408 0.911 0.788
Dy 0.045 0.245 0.712
Dy 0.680 0.397 0.983
V 0.036 0.527 0.329
V 0.379 0.049 0.473
V 0.716 0.582 0.680
Pb 0.038 0.068 0.063
Pb 0.379 0.741 0.090
F 0.993 0.620 0.032
F 0.335 0.930 0.591
F 0.105 0.929 0.392
F 0.656 0.181 0.577
F 0.833 0.644 0.315
F 0.286 0.446 0.304
F 0.305 0.113 0.774
F 0.006 0.748 0.717
F 0.107 0.937 0.928
F 0.476 0.544 0.078
F 0.974 0.270 0.027
F 0.779 0.849 0.117
F 0.989 0.126 0.222
F 0.792 0.024 0.741
F 0.663 0.010 0.959
F 0.602 0.965 0.424
F 0.703 0.605 0.536
F 0.418 0.180 0.381
F 0.945 0.468 0.666
F 0.422 0.205 0.055
F 0.153 0.142 0.547
F 0.218 0.635 0.453
F 0.308 0.940 0.141
F 0.303 0.371 0.869
F 0.288 0.696 0.251
F 0.504 0.706 0.700
F 0.427 0.420 0.654
F 0.735 0.568 0.832
F 0.852 0.395 0.399
F 0.389 0.736 0.915
F 0.771 0.298 0.824
F 0.866 0.439 0.185
Dy has 8 F at 2.13–2.47 Å; V has 5 or 6 F at 1.69–1.88 Å, not counting longer bonds; Pb has 6 or 7 F at 1.95–2.33 Å.
Volume 13.69 Å³/atom. Energy +4.4 meV/atom.
By those neighbours, the Dy polyhedra share corners with one another and form chains; no two V share an anion; the Pb polyhedra share corners with one another and form chains. All the bonds between cations and anions together form sheets.

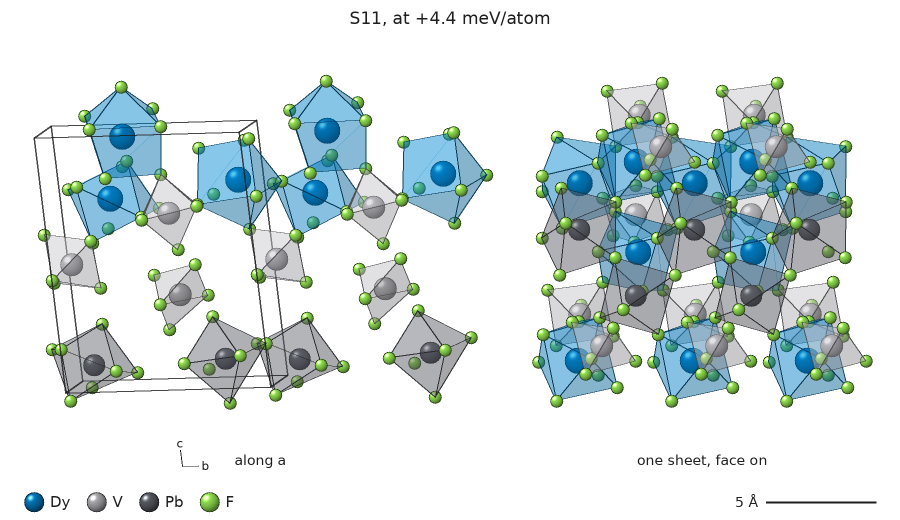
S11, at +4.4 meV/atom, seen along a (left) and as one sheet, face on (right), with its conventional cell outlined. Polyhedra are drawn round Dy, V and Pb.

S12, with 40 atoms in the cell that was calculated:
P1; a 5.298, b 6.927, c 14.620, α 91.2, β 90.8, γ 98.9
Dy 0.801 0.251 0.825
Dy 0.337 0.443 0.027
Dy 0.863 0.601 0.578
V 0.812 0.227 0.207
V 0.384 0.708 0.377
V 0.084 0.171 0.569
Pb 0.972 0.876 0.970
Pb 0.426 0.690 0.768
F 0.812 0.444 0.266
F 0.108 0.752 0.693
F 0.067 0.036 0.851
F 0.186 0.799 0.303
F 0.637 0.338 0.112
F 0.154 0.720 0.061
F 0.520 0.991 0.781
F 0.354 0.108 0.616
F 0.923 0.146 0.680
F 0.656 0.458 0.717
F 0.991 0.135 0.288
F 0.986 0.400 0.947
F 0.229 0.108 0.020
F 0.660 0.779 0.320
F 0.581 0.762 0.643
F 0.937 0.928 0.537
F 0.434 0.910 0.451
F 0.573 0.591 0.470
F 0.835 0.032 0.128
F 0.098 0.623 0.454
F 0.167 0.440 0.777
F 0.331 0.474 0.331
F 0.793 0.281 0.536
F 0.699 0.049 0.951
F 0.521 0.122 0.245
F 0.495 0.371 0.896
F 0.200 0.430 0.602
F 0.192 0.213 0.461
F 0.759 0.706 0.849
F 0.265 0.729 0.898
F 0.109 0.358 0.151
F 0.669 0.691 0.024
Dy has 7 or 8 F at 2.16–2.47 Å; V has 6 F at 1.69–1.94 Å; Pb has 7 F at 2.04–2.29 Å.
Volume 13.25 Å³/atom. Energy +4.5 meV/atom.
By those neighbours, the Dy polyhedra share corners with one another and form chains; no two V share an anion; the Pb polyhedra share corners with one another and form chains. All the bonds between cations and anions together form sheets.

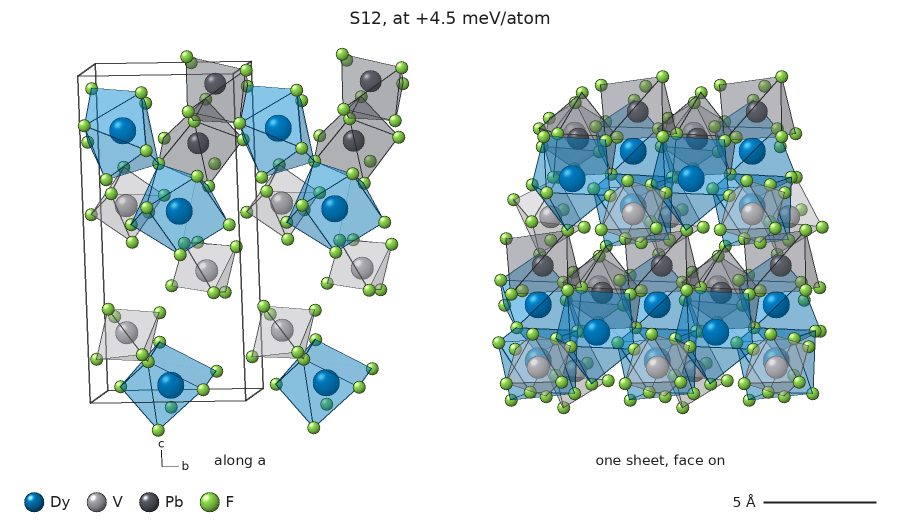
S12, at +4.5 meV/atom, seen along a (left) and as one sheet, face on (right), with its conventional cell outlined. Polyhedra are drawn round Dy, V and Pb.

S13, with 40 atoms in the cell that was calculated:
P1; a 5.486, b 7.879, c 13.605, α 90.7, β 93.9, γ 110.0
Dy 0.250 0.782 0.835
Dy 0.667 0.535 0.032
Dy 0.255 0.489 0.569
V 0.302 0.758 0.216
V 0.633 0.314 0.360
V 0.938 0.874 0.558
Pb 0.931 0.104 0.996
Pb 0.699 0.301 0.768
F 0.261 0.599 0.306
F 0.422 0.325 0.669
F 0.937 0.307 0.659
F 0.842 0.265 0.287
F 0.428 0.600 0.140
F 0.805 0.290 0.062
F 0.557 0.005 0.935
F 0.710 0.966 0.585
F 0.183 0.075 0.546
F 0.339 0.641 0.712
F 0.157 0.884 0.276
F 0.014 0.638 0.954
F 0.497 0.659 0.917
F 0.380 0.259 0.272
F 0.529 0.029 0.753
F 0.849 0.849 0.434
F 0.539 0.107 0.415
F 0.419 0.375 0.452
F 0.332 0.882 0.109
F 0.907 0.382 0.466
F 0.866 0.574 0.771
F 0.742 0.542 0.339
F 0.160 0.740 0.537
F 0.052 0.973 0.887
F 0.614 0.878 0.259
F 0.843 0.877 0.072
F 0.042 0.873 0.688
F 0.687 0.647 0.574
F 0.529 0.337 0.891
F 0.988 0.283 0.872
F 0.970 0.610 0.159
F 0.290 0.264 0.050
Dy has 7 or 8 F at 2.16–2.57 Å; V has 6 F at 1.70–1.94 Å; Pb has 6 F at 2.00–2.18 Å.
Volume 13.77 Å³/atom. Energy +4.5 meV/atom.
By those neighbours, the Dy polyhedra share corners with one another and form chains; no two V share an anion; the Pb polyhedra share corners with one another and form isolated groups. All the bonds between cations and anions together form sheets.

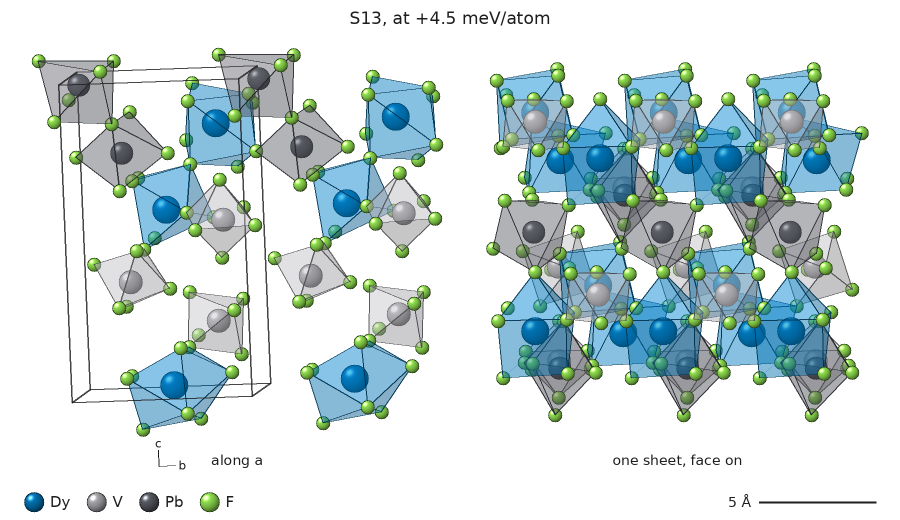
S13, at +4.5 meV/atom, seen along a (left) and as one sheet, face on (right), with its conventional cell outlined. Polyhedra are drawn round Dy, V and Pb.

S14, with 40 atoms in the cell that was calculated:
P1; a 5.487, b 7.447, c 14.433, α 98.0, β 100.7, γ 107.4
Dy 0.944 0.289 0.979
Dy 0.103 0.264 0.377
Dy 0.984 0.720 0.206
V 0.786 0.463 0.587
V 0.583 0.709 0.945
V 0.252 0.075 0.773
Pb 0.524 0.215 0.188
Pb 0.620 0.810 0.433
F 0.485 0.309 0.495
F 0.601 0.475 0.143
F 0.005 0.996 0.670
F 0.205 0.176 0.073
F 0.725 0.161 0.087
F 0.824 0.640 0.495
F 0.526 0.173 0.892
F 0.811 0.928 0.937
F 0.710 0.716 0.309
F 0.082 0.527 0.103
F 0.467 0.988 0.726
F 0.347 0.491 0.963
F 0.758 0.777 0.075
F 0.025 0.028 0.255
F 0.797 0.560 0.935
F 0.767 0.306 0.661
F 0.928 0.420 0.268
F 0.368 0.819 0.973
F 0.299 0.829 0.339
F 0.463 0.656 0.824
F 0.557 0.966 0.540
F 0.343 0.922 0.162
F 0.312 0.575 0.440
F 0.121 0.876 0.819
F 0.949 0.348 0.510
F 0.087 0.619 0.650
F 0.987 0.013 0.449
F 0.044 0.185 0.843
F 0.370 0.303 0.749
F 0.389 0.360 0.288
F 0.607 0.588 0.633
F 0.664 0.139 0.320
Dy has 8 F at 2.17–2.52 Å; V has 6 F at 1.68–1.99 Å; Pb has 6 or 7 F at 1.95–2.26 Å.
Volume 13.52 Å³/atom. Energy +4.6 meV/atom.
By those neighbours, the Dy polyhedra share corners with one another and form chains; no two V share an anion; no two Pb share an anion. All the bonds between cations and anions together form sheets.

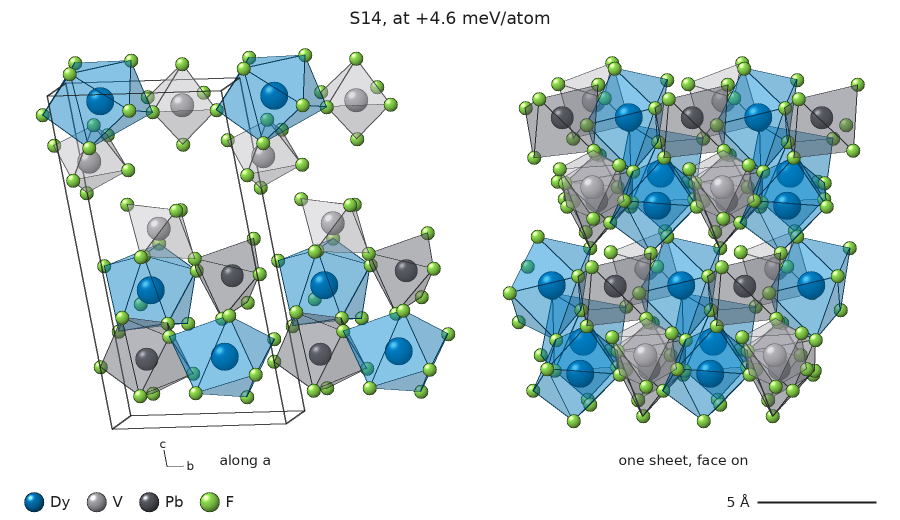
S14, at +4.6 meV/atom, seen along a (left) and as one sheet, face on (right), with its conventional cell outlined. Polyhedra are drawn round Dy, V and Pb.

S15, with 40 atoms in the cell that was calculated:
P1; a 5.250, b 8.077, c 14.423, α 102.2, β 92.6, γ 105.4
Dy 0.528 0.420 0.017
Dy 0.211 0.860 0.622
Dy 0.826 0.591 0.771
V 0.697 0.897 0.408
V 0.187 0.812 0.040
V 0.687 0.341 0.214
Pb 0.859 0.109 0.831
Pb 0.186 0.345 0.562
F 0.944 0.843 0.482
F 0.581 0.498 0.882
F 0.454 0.310 0.292
F 0.129 0.248 0.948
F 0.597 0.176 0.921
F 0.897 0.147 0.457
F 0.871 0.370 0.108
F 0.042 0.968 0.020
F 0.948 0.354 0.800
F 0.435 0.447 0.688
F 0.584 0.528 0.186
F 0.288 0.608 0.047
F 0.105 0.701 0.912
F 0.164 0.035 0.771
F 0.851 0.674 0.054
F 0.518 0.682 0.373
F 0.612 0.030 0.706
F 0.502 0.910 0.020
F 0.877 0.390 0.630
F 0.243 0.881 0.161
F 0.457 0.315 0.477
F 0.748 0.854 0.846
F 0.524 0.926 0.517
F 0.416 0.223 0.114
F 0.209 0.592 0.534
F 0.476 0.977 0.353
F 0.807 0.737 0.654
F 0.775 0.151 0.211
F 0.946 0.482 0.292
F 0.163 0.121 0.612
F 0.898 0.896 0.318
F 0.227 0.710 0.732
Dy has 8 F at 2.17–2.40 Å; V has 6 F at 1.69–1.97 Å; Pb has 6 F at 1.95–2.15 Å.
Volume 14.32 Å³/atom. Energy +4.7 meV/atom.
By those neighbours, the Dy polyhedra share corners and edges with one another and form isolated groups; no two V share an anion; no two Pb share an anion. All the bonds between cations and anions together form sheets.

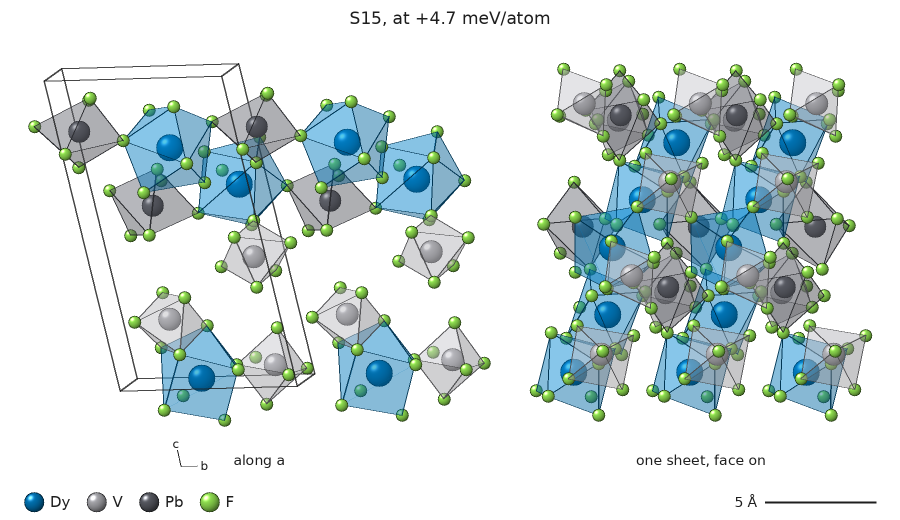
S15, at +4.7 meV/atom, seen along a (left) and as one sheet, face on (right), with its conventional cell outlined. Polyhedra are drawn round Dy, V and Pb.

S16, with 40 atoms in the cell that was calculated:
P1; a 5.417, b 7.080, c 14.786, α 86.5, β 80.2, γ 80.1
Dy 0.806 0.757 0.186
Dy 0.428 0.567 0.991
Dy 0.553 0.402 0.412
V 0.972 0.772 0.803
V 0.605 0.304 0.638
V 0.918 0.826 0.447
Pb 0.019 0.128 0.991
Pb 0.193 0.217 0.217
F 0.967 0.561 0.756
F 0.311 0.270 0.340
F 0.665 0.019 0.449
F 0.401 0.315 0.741
F 0.764 0.702 0.909
F 0.981 0.002 0.868
F 0.101 0.969 0.169
F 0.149 0.966 0.427
F 0.357 0.385 0.559
F 0.857 0.225 0.308
F 0.180 0.853 0.716
F 0.052 0.642 0.060
F 0.322 0.916 0.986
F 0.883 0.226 0.679
F 0.505 0.008 0.230
F 0.914 0.807 0.563
F 0.543 0.079 0.621
F 0.161 0.610 0.430
F 0.763 0.973 0.057
F 0.810 0.301 0.518
F 0.091 0.510 0.227
F 0.616 0.547 0.641
F 0.679 0.663 0.457
F 0.942 0.290 0.109
F 0.704 0.896 0.768
F 0.546 0.657 0.109
F 0.918 0.821 0.323
F 0.586 0.590 0.291
F 0.420 0.303 0.102
F 0.258 0.314 0.940
F 0.240 0.669 0.863
F 0.750 0.332 0.943
Dy has 7 or 8 F at 2.11–2.44 Å; V has 6 F at 1.69–1.95 Å; Pb has 6 or 7 F at 2.01–2.24 Å.
Volume 13.76 Å³/atom. Energy +4.8 meV/atom.
By those neighbours, the Dy polyhedra share corners with one another and form chains; no two V share an anion; the Pb polyhedra share corners with one another and form isolated groups. All the bonds between cations and anions together form sheets.

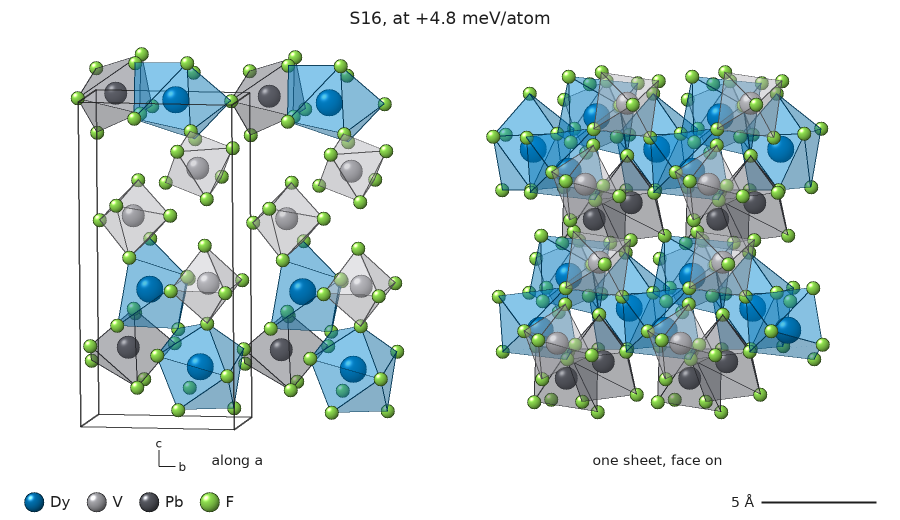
S16, at +4.8 meV/atom, seen along a (left) and as one sheet, face on (right), with its conventional cell outlined. Polyhedra are drawn round Dy, V and Pb.

S17, with 40 atoms in the cell that was calculated:
P1; a 5.341, b 8.903, c 12.979, α 73.8, β 78.7, γ 73.9
Dy 0.239 0.927 0.199
Dy 0.494 0.198 0.311
Dy 0.018 0.375 0.041
V 0.200 0.454 0.663
V 0.932 0.058 0.552
V 0.850 0.563 0.299
Pb 0.751 0.101 0.940
Pb 0.416 0.746 0.925
F 0.788 0.617 0.956
F 0.127 0.159 0.424
F 0.202 0.013 0.616
F 0.641 0.117 0.469
F 0.446 0.742 0.774
F 0.365 0.266 0.721
F 0.236 0.210 0.176
F 0.525 0.683 0.271
F 0.606 0.982 0.089
F 0.301 0.533 0.989
F 0.809 0.328 0.927
F 0.019 0.872 0.937
F 0.445 0.961 0.313
F 0.666 0.323 0.149
F 0.027 0.083 0.054
F 0.029 0.890 0.497
F 0.813 0.252 0.570
F 0.742 0.972 0.661
F 0.803 0.577 0.429
F 0.900 0.148 0.787
F 0.886 0.047 0.281
F 0.252 0.402 0.540
F 0.525 0.965 0.891
F 0.372 0.244 0.948
F 0.870 0.502 0.663
F 0.979 0.745 0.252
F 0.190 0.443 0.308
F 0.919 0.545 0.158
F 0.363 0.602 0.607
F 0.355 0.764 0.082
F 0.722 0.386 0.332
F 0.152 0.505 0.789
Dy has 8 F at 2.13–2.54 Å; V has 5 or 6 F at 1.70–1.93 Å, not counting any longer bonds; Pb has 6 or 7 F at 1.95–2.23 Å.
Volume 14.11 Å³/atom. Energy +5.0 meV/atom.

S18, with 40 atoms in the cell that was calculated:
P1; a 5.306, b 8.854, c 13.204, α 72.7, β 79.1, γ 72.8
Dy 0.195 0.947 0.199
Dy 0.448 0.216 0.303
Dy 0.960 0.397 0.036
V 0.451 0.409 0.666
V 0.884 0.071 0.548
V 0.806 0.580 0.293
Pb 0.714 0.111 0.943
Pb 0.319 0.789 0.929
F 0.702 0.631 0.948
F 0.073 0.178 0.429
F 0.140 0.036 0.618
F 0.597 0.134 0.466
F 0.232 0.559 0.986
F 0.336 0.538 0.550
F 0.168 0.237 0.181
F 0.468 0.700 0.275
F 0.544 0.026 0.098
F 0.354 0.793 0.080
F 0.787 0.337 0.916
F 0.926 0.851 0.001
F 0.388 0.978 0.319
F 0.612 0.342 0.145
F 0.982 0.108 0.060
F 0.994 0.896 0.505
F 0.740 0.280 0.570
F 0.685 0.994 0.656
F 0.785 0.591 0.421
F 0.066 0.053 0.852
F 0.841 0.056 0.287
F 0.227 0.501 0.753
F 0.336 0.776 0.783
F 0.332 0.263 0.950
F 0.285 0.270 0.663
F 0.928 0.766 0.241
F 0.154 0.461 0.302
F 0.860 0.563 0.156
F 0.700 0.504 0.654
F 0.544 0.968 0.887
F 0.683 0.400 0.329
F 0.630 0.244 0.771
Dy has 8 F at 2.14–2.47 Å; V has 6 F at 1.69–2.09 Å; Pb has 6 or 8 F at 1.95–2.29 Å (uncounted ones from 2.36).
Volume 14.06 Å³/atom. Energy +5.0 meV/atom.

S19, with 40 atoms in the cell that was calculated:
P1; a 5.337, b 6.953, c 14.387, α 90.5, β 90.1, γ 98.7
Dy 0.797 0.261 0.820
Dy 0.329 0.465 0.023
Dy 0.838 0.589 0.574
V 0.798 0.234 0.205
V 0.368 0.699 0.368
V 0.071 0.162 0.561
Pb 0.968 0.912 0.985
Pb 0.384 0.726 0.768
F 0.797 0.427 0.279
F 0.078 0.763 0.686
F 0.059 0.041 0.856
F 0.169 0.787 0.292
F 0.623 0.359 0.116
F 0.150 0.739 0.070
F 0.491 0.022 0.771
F 0.345 0.097 0.600
F 0.933 0.132 0.677
F 0.682 0.431 0.700
F 0.979 0.119 0.277
F 0.979 0.391 0.948
F 0.248 0.129 0.026
F 0.638 0.766 0.305
F 0.549 0.746 0.639
F 0.917 0.924 0.531
F 0.425 0.905 0.438
F 0.562 0.586 0.461
F 0.822 0.038 0.116
F 0.090 0.621 0.449
F 0.169 0.455 0.774
F 0.315 0.465 0.323
F 0.783 0.270 0.529
F 0.673 0.047 0.944
F 0.512 0.113 0.239
F 0.495 0.378 0.895
F 0.181 0.417 0.595
F 0.176 0.205 0.450
F 0.717 0.712 0.831
F 0.229 0.734 0.903
F 0.084 0.370 0.148
F 0.674 0.696 0.018
Dy has 7 or 8 F at 2.15–2.39 Å; V has 6 F at 1.69–1.93 Å; Pb has 6 or 7 F at 2.01–2.32 Å.
Volume 13.19 Å³/atom. Energy +5.0 meV/atom.

S23, with 40 atoms in the cell that was calculated:
P1; a 5.299, b 8.097, c 14.410, α 100.0, β 97.1, γ 107.3
Dy 0.557 0.399 0.008
Dy 0.164 0.867 0.617
Dy 0.822 0.591 0.768
V 0.608 0.906 0.401
V 0.242 0.790 0.045
V 0.789 0.371 0.233
Pb 0.855 0.102 0.826
Pb 0.130 0.356 0.559
F 0.870 0.853 0.476
F 0.589 0.486 0.875
F 0.595 0.149 0.201
F 0.144 0.207 0.949
F 0.605 0.160 0.915
F 0.811 0.159 0.456
F 0.944 0.596 0.240
F 0.146 0.975 0.058
F 0.960 0.360 0.810
F 0.407 0.458 0.686
F 0.674 0.408 0.337
F 0.295 0.568 0.021
F 0.118 0.729 0.914
F 0.146 0.041 0.764
F 0.890 0.658 0.052
F 0.432 0.687 0.361
F 0.587 0.037 0.701
F 0.559 0.890 0.027
F 0.842 0.387 0.633
F 0.335 0.799 0.163
F 0.379 0.339 0.471
F 0.742 0.846 0.841
F 0.456 0.921 0.511
F 0.487 0.406 0.159
F 0.128 0.597 0.529
F 0.371 0.981 0.349
F 0.772 0.737 0.650
F 0.864 0.336 0.104
F 0.075 0.333 0.276
F 0.138 0.130 0.605
F 0.799 0.925 0.315
F 0.210 0.719 0.729
Dy has 7 or 8 F at 2.16–2.36 Å; V has 6 F at 1.69–1.98 Å; Pb has 6 F at 1.95–2.13 Å.
Volume 14.28 Å³/atom. Energy +5.2 meV/atom.
By those neighbours, the Dy polyhedra share corners and edges with one another and form isolated groups; no two V share an anion; no two Pb share an anion. All the bonds between cations and anions together form sheets.

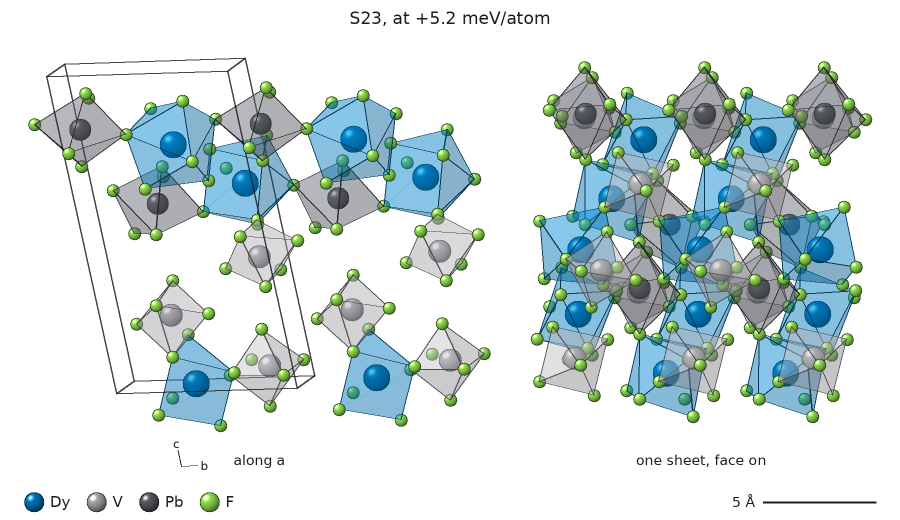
S23, at +5.2 meV/atom, seen along a (left) and as one sheet, face on (right), with its conventional cell outlined. Polyhedra are drawn round Dy, V and Pb.

S28, with 40 atoms in the cell that was calculated:
P1; a 5.358, b 8.145, c 14.721, α 102.9, β 94.7, γ 108.6
Dy 0.214 0.192 0.189
Dy 0.767 0.381 0.023
Dy 0.942 0.577 0.355
V 0.211 0.364 0.810
V 0.545 0.679 0.572
V 0.522 0.205 0.474
Pb 0.743 0.839 0.946
Pb 0.514 0.773 0.195
F 0.971 0.431 0.764
F 0.153 0.407 0.295
F 0.879 0.981 0.225
F 0.774 0.649 0.646
F 0.391 0.621 0.871
F 0.898 0.843 0.830
F 0.699 0.733 0.313
F 0.243 0.091 0.513
F 0.626 0.030 0.435
F 0.619 0.377 0.255
F 0.050 0.142 0.760
F 0.393 0.281 0.070
F 0.650 0.064 0.941
F 0.295 0.637 0.637
F 0.232 0.753 0.289
F 0.716 0.282 0.584
F 0.472 0.325 0.883
F 0.299 0.679 0.475
F 0.062 0.968 0.051
F 0.648 0.907 0.610
F 0.721 0.613 0.135
F 0.421 0.424 0.513
F 0.803 0.360 0.434
F 0.883 0.241 0.117
F 0.411 0.395 0.726
F 0.406 0.993 0.202
F 0.331 0.178 0.364
F 0.776 0.692 0.485
F 0.188 0.566 0.114
F 0.517 0.816 0.052
F 0.051 0.357 0.916
F 0.851 0.623 0.964
Dy has 7 or 8 F at 2.13–2.44 Å; V has 6 F at 1.69–2.00 Å; Pb has 6 or 7 F at 1.96–2.21 Å.
Volume 14.64 Å³/atom. Energy +5.3 meV/atom.
By those neighbours, the Dy polyhedra share corners with one another and form chains; the V polyhedra share corners with one another and form isolated groups; the Pb polyhedra share corners with one another and form isolated groups. All the bonds between cations and anions together form sheets.

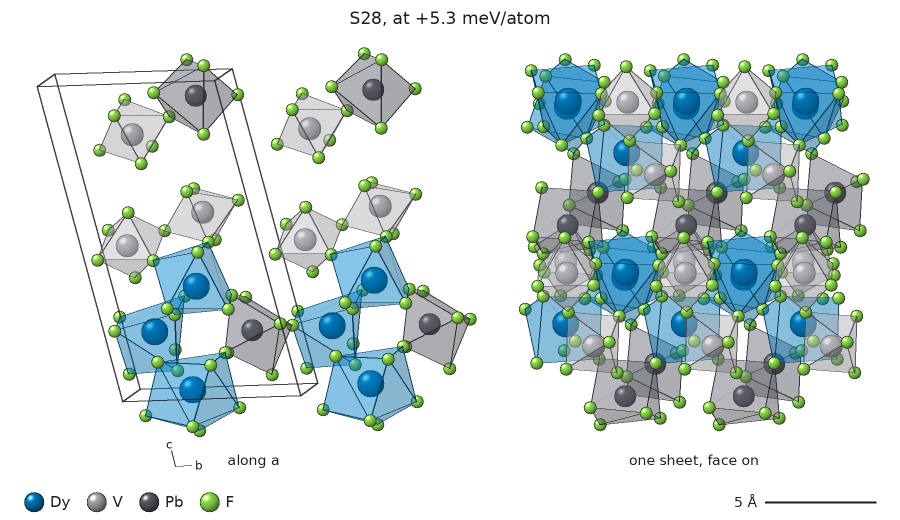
S28, at +5.3 meV/atom, seen along a (left) and as one sheet, face on (right), with its conventional cell outlined. Polyhedra are drawn round Dy, V and Pb.

S31, with 40 atoms in the cell that was calculated:
P1; a 5.476, b 8.321, c 13.176, α 93.4, β 93.9, γ 109.1
Dy 0.828 0.235 0.168
Dy 0.427 0.494 0.983
Dy 0.815 0.522 0.434
V 0.772 0.254 0.794
V 0.448 0.705 0.645
V 0.134 0.156 0.445
Pb 0.115 0.902 0.007
Pb 0.360 0.734 0.253
F 0.824 0.406 0.706
F 0.094 0.739 0.354
F 0.590 0.671 0.359
F 0.690 0.781 0.742
F 0.079 0.409 0.870
F 0.783 0.711 0.952
F 0.584 0.979 0.258
F 0.872 0.974 0.436
F 0.357 0.060 0.417
F 0.138 0.483 0.245
F 0.485 0.124 0.733
F 0.702 0.405 0.073
F 0.173 0.045 0.892
F 0.219 0.750 0.712
F 0.677 0.355 0.291
F 0.189 0.161 0.573
F 0.529 0.889 0.582
F 0.187 0.616 0.531
F 0.735 0.146 0.905
F 0.693 0.649 0.562
F 0.153 0.323 0.071
F 0.363 0.494 0.672
F 0.398 0.366 0.449
F 0.434 0.074 0.089
F 0.954 0.148 0.739
F 0.887 0.000 0.091
F 0.071 0.178 0.306
F 0.916 0.287 0.464
F 0.533 0.664 0.134
F 0.093 0.768 0.142
F 0.587 0.385 0.859
F 0.303 0.735 0.964
Dy has 7 or 8 F at 2.16–2.53 Å; V has 6 F at 1.70–1.94 Å; Pb has 6 F at 1.96–2.15 Å.
Volume 14.10 Å³/atom. Energy +5.8 meV/atom.
By those neighbours, the Dy polyhedra share corners with one another and form chains; no two V share an anion; the Pb polyhedra share corners with one another and form isolated groups. All the bonds between cations and anions together form sheets.

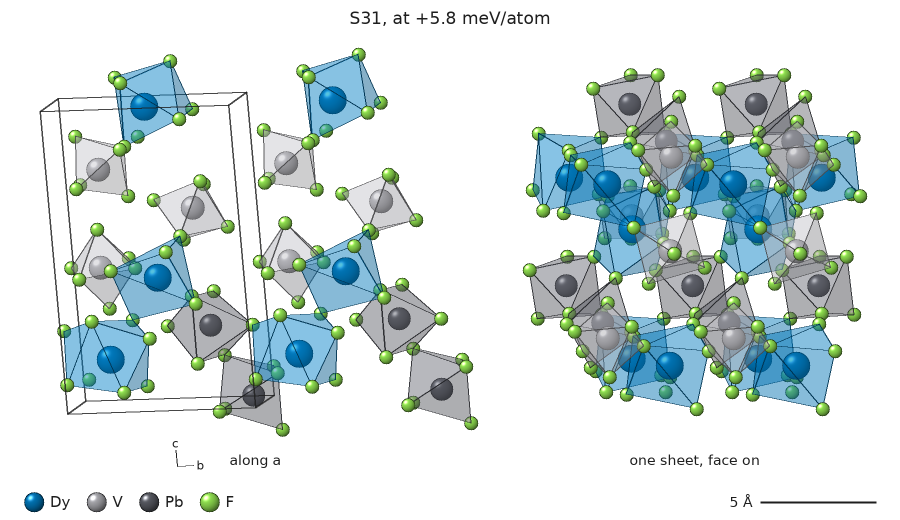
S31, at +5.8 meV/atom, seen along a (left) and as one sheet, face on (right), with its conventional cell outlined. Polyhedra are drawn round Dy, V and Pb.

S68, with 40 atoms in the cell that was calculated:
P1; a 5.489, b 8.117, c 13.142, α 84.5, β 86.5, γ 71.9
Dy 0.405 0.111 0.819
Dy 0.075 0.833 0.649
Dy 0.369 0.601 0.935
V 0.263 0.626 0.361
V 0.501 0.072 0.458
V 0.766 0.448 0.677
Pb 0.681 0.885 0.087
Pb 0.028 0.263 0.092
F 0.254 0.423 0.069
F 0.802 0.011 0.534
F 0.633 0.871 0.408
F 0.367 0.945 0.564
F 0.898 0.352 0.224
F 0.204 0.827 0.299
F 0.677 0.541 0.801
F 0.647 0.271 0.726
F 0.641 0.064 0.966
F 0.441 0.738 0.079
F 0.974 0.740 0.998
F 0.872 0.056 0.136
F 0.702 0.940 0.728
F 0.349 0.360 0.882
F 0.147 0.690 0.798
F 0.392 0.247 0.534
F 0.555 0.531 0.409
F 0.216 0.120 0.398
F 0.848 0.357 0.563
F 0.800 0.747 0.216
F 0.141 0.021 0.742
F 0.164 0.732 0.479
F 0.363 0.071 0.152
F 0.456 0.846 0.895
F 0.040 0.523 0.391
F 0.079 0.343 0.727
F 0.876 0.633 0.629
F 0.746 0.435 0.005
F 0.637 0.181 0.365
F 0.122 0.135 0.963
F 0.448 0.580 0.637
F 0.349 0.525 0.250
Dy has 8 F at 2.15–2.43 Å; V has 5 or 6 F at 1.68–1.90 Å, not counting any longer bonds; Pb has 6 F at 1.95–2.15 Å.
Volume 13.84 Å³/atom. Energy +7.9 meV/atom.
By those neighbours, the Dy polyhedra share corners with one another and form sheets; no two V share an anion; the Pb polyhedra share corners with one another and form chains. All the bonds between cations and anions together form sheets.

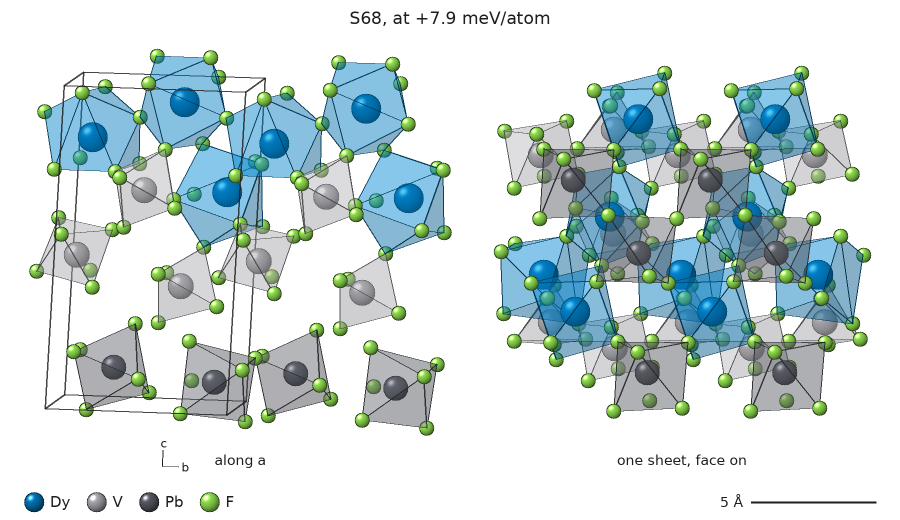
S68, at +7.9 meV/atom, seen along a (left) and as one sheet, face on (right), with its conventional cell outlined. Polyhedra are drawn round Dy, V and Pb.

The lowest state's formation energy from the elements is -2.926 eV per atom. It lies at +21.1 meV/atom against the lowest mixture of the competing phases that were tried.
